# The vibrations of Ce2CuSi3S9F

The nominal charges in Ce2CuSi3S9F are Ce +3, Cu +1, Si +4, S -2 and F -1. These are the harmonic vibrations of its low states, in a learned interatomic potential.

## S1, at 0.0 meV/atom

Harmonic phonons, in a supercell of 64 atoms: the mean frequency is 7.87 THz and the highest 27.31 THz.
This small supercell only interpolates most wave vectors, so imaginary modes in it are weak evidence of instability. They came out at q = (0, 0.5, 0), 0.57i THz; q = (0, 0.5, 0.5), 0.46i THz; q = (0.5, 0, 0), 0.31i THz.
On the mesh, 0.4% of the modes came out below 0.3i THz. Imaginary modes count as real in what follows.
The zero-point energy is 48.9 meV/atom. The vibrational free energy is 2.7 meV/atom at 300 K and -267.3 at 900 K, with entropies of 3.44 and 6.51 k per atom.

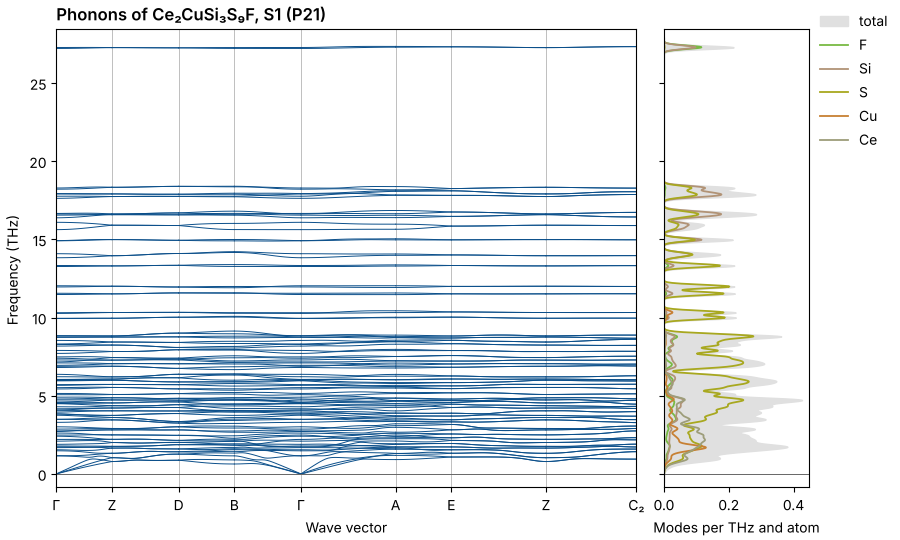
The phonon dispersion of S1, the lowest state, and its density of states by element, from finite displacements in a supercell of 512 atoms in the learned potential, with no splitting of longitudinal and transverse optical modes at Γ. No branch is imaginary. The search's smaller supercell had given 0.57i THz at q = (0, 0.5, 0), which this one doesn't bear out. The top tenth of the frequency range, which ends near 27.4 THz, is 54% F and 45% Si by kinetic energy, and the lowest 15% of the modes are 37% Ce, 32% S and 21% Cu.

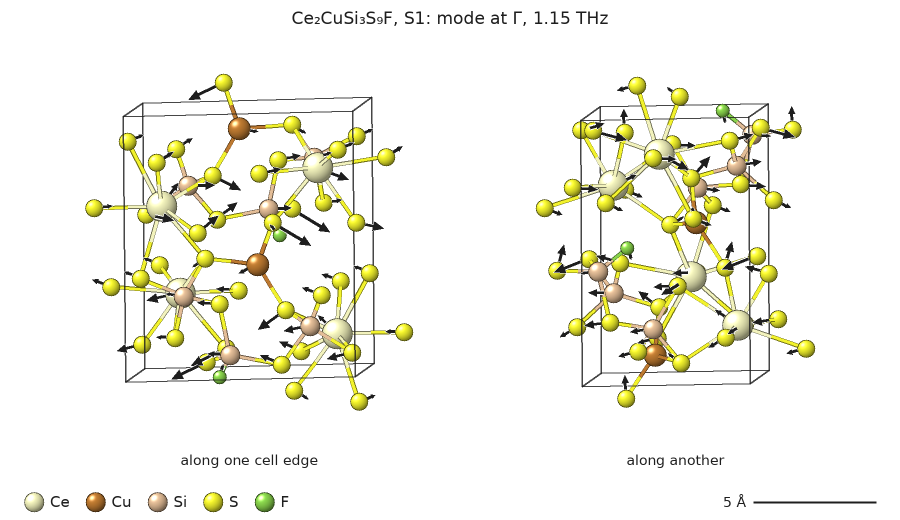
The lowest optical mode at Γ, in S1: 1.15 THz (38 cm⁻¹). By kinetic energy it is 48% S and 41% Ce. The arrows give the atoms' displacements, much enlarged and seen along two edges of the cell. Those under 15% of the largest are left out.

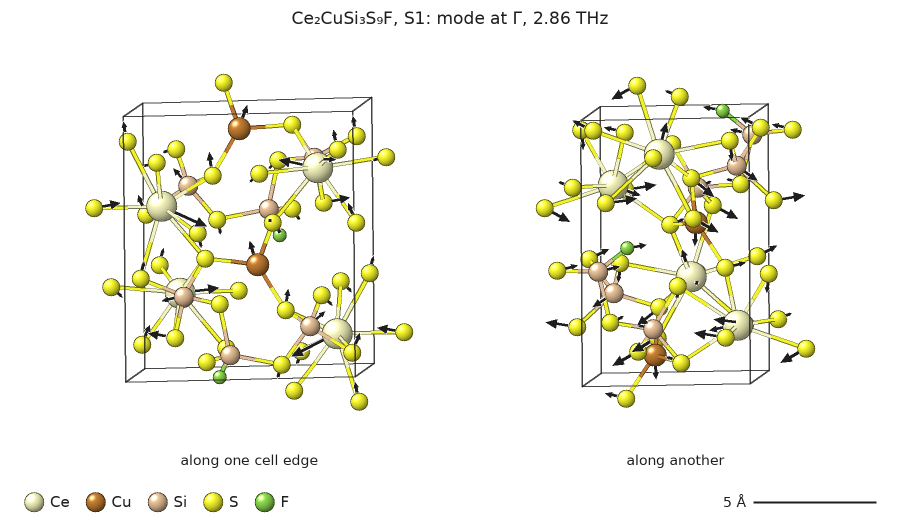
The mode at Γ in which Ce carries most of the motion, in S1: 2.86 THz (96 cm⁻¹). By kinetic energy it is 72% Ce and 19% S. The arrows give the atoms' displacements, much enlarged and seen along two edges of the cell. Those under 15% of the largest are left out.

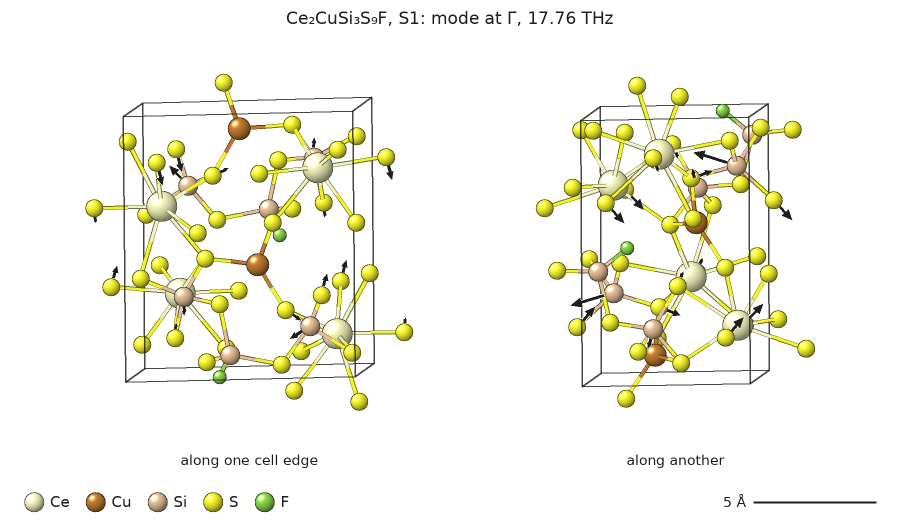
The mode at Γ in which Si carries most of the motion, in S1: 17.76 THz (592 cm⁻¹). By kinetic energy it is 65% Si and 35% S. The arrows give the atoms' displacements, much enlarged and seen along two edges of the cell. Those under 15% of the largest are left out.

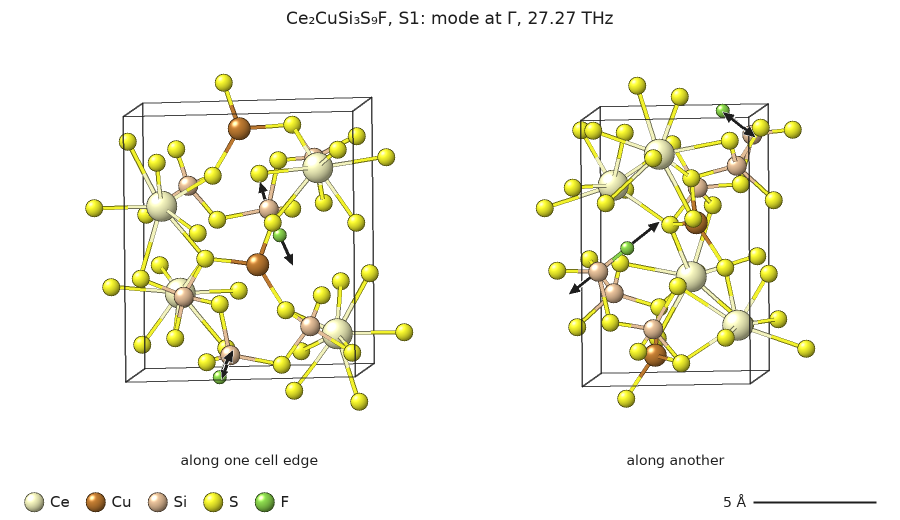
The highest mode at Γ, in S1: 27.27 THz (910 cm⁻¹). By kinetic energy it is 54% F and 45% Si. The arrows give the atoms' displacements, much enlarged and seen along two edges of the cell. Those under 15% of the largest are left out.

## S2, at +3.6 meV/atom

Harmonic phonons, in a supercell of 96 atoms: the mean frequency is 7.83 THz and the highest 21.98 THz.
At the few wave vectors tested for instability, no mode lies below 0.3i THz.
The zero-point energy is 48.6 meV/atom. The vibrational free energy is 5.5 meV/atom at 300 K and -257.9 at 900 K, with entropies of 3.31 and 6.39 k per atom.

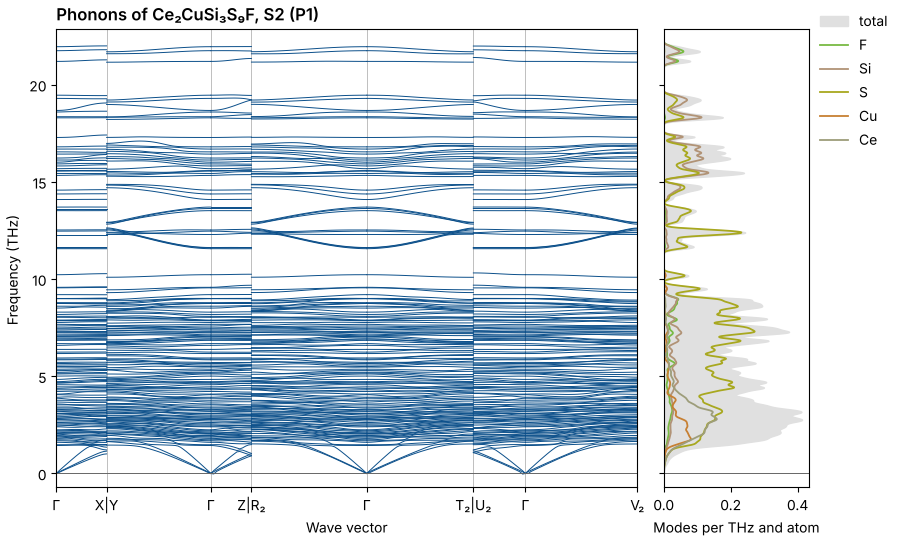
The phonon dispersion of S2, at +3.6 meV/atom, and its density of states by element, from finite displacements in a supercell of 768 atoms in the learned potential, with no splitting of longitudinal and transverse optical modes at Γ. No branch is imaginary by more than 0.1i THz. The top tenth of the frequency range, which ends near 22.0 THz, is 55% F and 44% Si by kinetic energy, and the lowest 15% of the modes are 36% S, 33% Ce and 20% Cu.

## S3, at +3.7 meV/atom

Harmonic phonons, in a supercell of 128 atoms: the mean frequency is 7.84 THz and the highest 21.98 THz.
At the few wave vectors tested for instability, no mode lies below 0.3i THz.
The zero-point energy is 48.6 meV/atom. The vibrational free energy is 5.6 meV/atom at 300 K and -257.6 at 900 K, with entropies of 3.31 and 6.38 k per atom.

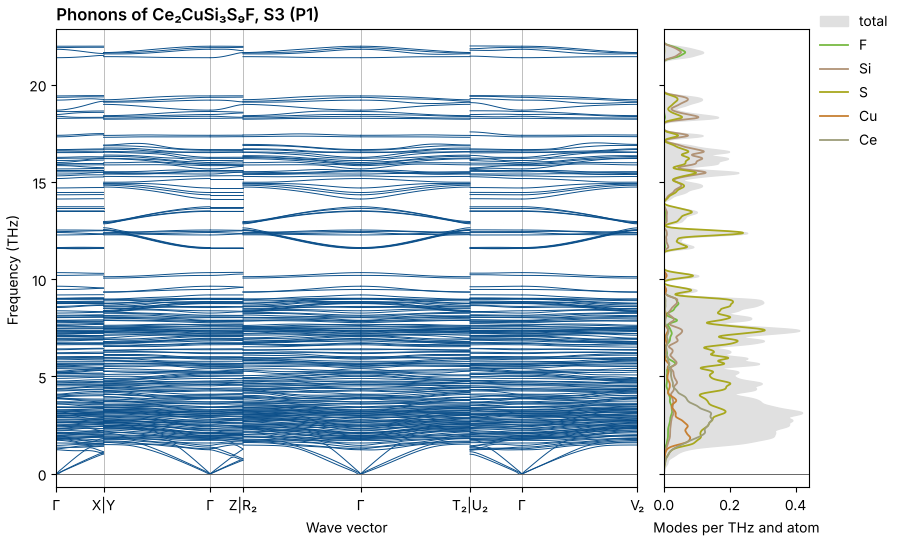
The phonon dispersion of S3, at +3.7 meV/atom, and its density of states by element, from finite displacements in a supercell of 1024 atoms in the learned potential, with no splitting of longitudinal and transverse optical modes at Γ. No branch is imaginary. The top tenth of the frequency range, which ends near 22.0 THz, is 55% F and 44% Si by kinetic energy, and the lowest 15% of the modes are 36% S, 34% Ce and 21% Cu.
